# Isotope shifts of the vibrations: CuBPbBr7, polymorph S4

The nominal charges in CuBPbBr7 are Cu +2, B +3, Pb +2 and Br -1.

The modes are from r²SCAN+rVV10 with a Hubbard U of 3.57 eV on Cu, in our DFT code. The log of the vibrations tells of the spins and the U.

Changing an isotope changes the masses and leaves the force constants alone, so the shifts show which atoms each line belongs to. The dynamical matrix was built again from the force constants that were calculated for the vibrations at Γ, with each of the elements below in turn given another mass, and modes were paired by the overlap of their eigenvectors. A star marks a pair whose squared overlap is under 0.7, where the new mass mixes neighbouring modes and the shift means little. The masses are physical constants.

| Element | Usual mass (amu) | Substituted mass (amu) |
| --- | --- | --- |
| B | 10.810 | 10.013 |
| Cu | 63.546 | 64.928 |
| Br | 79.904 | 80.916 |

| cm⁻¹ | Symmetry | B's share (%), and shift with ¹⁰B (cm⁻¹) | Cu's share (%), and shift with ⁶⁵Cu (cm⁻¹) | Br's share (%), and shift with ⁸¹Br (cm⁻¹) |
| --- | --- | --- | --- | --- |
| 5.9 | A | 0, 0.00 | 19, -0.01 | 69, -0.03 |
| 9.9 | A | 1, 0.00 | 17, -0.02 | 67, -0.04 |
| 12.9 | A | 2, 0.01 | 0, 0.00 | 74, -0.06 |
| 13.5 | A | 2, 0.01 | 2, 0.00 | 73, -0.06 |
| 14.9 | A | 2, 0.01 | 2, 0.00 | 72, -0.07 |
| 16.2 | A | 2, 0.01 | 2, 0.00 | 78, -0.08 |
| 16.9 | A | 2, 0.01 | 2, 0.00 | 67, -0.07 |
| 17.9 | A | 1, 0.01 | 1, 0.00 | 62, -0.07 |
| 18.6 | A | 1, 0.01 | 2, 0.00 | 64, -0.07 |
| 19.9 | A | 1, 0.01 | 9, -0.02 | 77, -0.10 |
| 20.2 | A | 1, 0.01 | 6, -0.01 | 69, -0.09 |
| 20.7 | A | 2, 0.01 | 6, -0.01 | 75, -0.10 |
| 22.2 | A | 1, 0.01 | 9, -0.02 | 68, -0.09 |
| 23.5 | A | 2, 0.02 | 3, -0.01 | 81, -0.12 |
| 24.5 | A | 2, 0.02 | 2, -0.01 | 82, -0.13 |
| 24.6 | A | 2, 0.02 | 3, -0.01 | 78, -0.12 |
| 26.0 | A | 2, 0.02 | 3, -0.01 | 83, -0.14 |
| 26.6 | A | 1, 0.01 | 12, -0.03 | 75, -0.13 |
| 27.2 | A | 2, 0.02 | 5, -0.01 | 77, -0.13 |
| 27.7 | A | 2, 0.02 | 8, -0.02 | 76, -0.13 |
| 28.5 | A | 2, 0.02 | 2, -0.01 | 75, -0.14 |
| 29.2 | A | 1, 0.01 | 7, -0.02 | 71, -0.13 |
| 30.0 | A | 1, 0.01 | 4, -0.01 | 61, -0.12 |
| 30.4 | A | 1, 0.01 | 6, -0.02 | 64, -0.12 |
| 31.4 | A | 1, 0.01 | 2, -0.01 | 55, -0.11 |
| 32.0 | A | 1, 0.01 | 2, -0.01 | 56, -0.11 |
| 32.7 | A | 1, 0.01 | 0, 0.00 | 54, -0.11 |
| 33.6 | A | 1, 0.01 | 1, 0.00 | 56, -0.12 |
| 34.0 | A | 3, 0.03 | 1, -0.01 | 81, -0.17 |
| 34.7 | A | 1, 0.02 | 1, 0.00 | 68, -0.15 |
| 35.2 | A | 1, 0.01 | 2, -0.01 | 70, -0.15 |
| 36.1 | A | 2, 0.02 | 2, -0.01 | 70, -0.16 |
| 36.6 | A | 2, 0.02 | 3, -0.01 | 83, -0.19 |
| 37.7 | A | 1, 0.02 | 3, -0.01 | 78, -0.18 |
| 38.3 | A | 1, 0.01 | 3, -0.01 | 86, -0.21 |
| 38.7 | A | 1, 0.02 | 2, -0.01 | 84, -0.20 |
| 39.3 | A | 1, 0.02 | 3, -0.01 | 79, -0.19 |
| 39.9 | A | 1, 0.01 | 4, -0.02 | 87, -0.22 |
| 40.4 | A | 1, 0.02 | 4, -0.02 | 88, -0.22 |
| 41.5 | A | 1, 0.02 | 2, -0.01 | 79, -0.21 |
| 42.7 | A | 0, 0.01 | 3, -0.01 | 92, -0.25 |
| 43.7 | A | 0, 0.01 | 6, -0.03 | 89, -0.25 |
| 44.1 | A | 1, 0.01 | 3, -0.02 | 94, -0.26 |
| 45.4 | A | 1, 0.01 | 7, -0.03 | 89, -0.25 |
| 46.5 | A | 0, 0.01 | 6, -0.03 | 89, -0.26 |
| 47.4 | A | 1, 0.02 | 1, -0.01 | 89, -0.27 |
| 47.5 | A | 1, 0.01 | 5, -0.03 | 87, -0.26 |
| 48.0 | A | 1, 0.01 | 6, -0.03 | 71, -0.22 |
| 48.8 | A | 1, 0.02 | 2, -0.01 | 83, -0.25 |
| 49.1 | A | 1, 0.01 | 4, -0.03 | 84, -0.26 |
| 49.6 | A | 1, 0.01 | 9, -0.05 | 87, -0.27 |
| 50.0 | A | 1, 0.02 | 6, -0.03 | 85, -0.27 |
| 50.5 | A | 1, 0.01 | 10, -0.05 | 83, -0.26 |
| 51.8 | A | 0, 0.01 | 25, -0.15 | 71, -0.23 |
| 52.3 | A | 1, 0.01 | 4, -0.02 | 84, -0.27 |
| 52.6 | A | 0, 0.01 | 3, -0.02 | 89, -0.29 |
| 53.4 | A | 0, 0.00 | 3, -0.02 | 55, -0.19 |
| 54.0 | A | 1, 0.02 | 6, -0.04 | 77, -0.26 |
| 55.2 | A | 0, 0.01 | 18, -0.11 | 79, -0.27 |
| 56.5 | A | 1, 0.02 | 2, -0.01 | 88, -0.31 |
| 57.0 | A | 1, 0.02 | 3, -0.02 | 93, -0.33 |
| 58.2 | A | 0, 0.00 | 9, -0.06 | 90, -0.33 |
| 59.1 | A | 0, 0.01 | 17, -0.11 | 80, -0.30 |
| 60.0 | A | 1, 0.01 | 5, -0.03 | 91, -0.34 |
| 61.7 | A | 0, 0.01 | 3, -0.02 | 63, -0.29 |
| 61.8 | A | 0, 0.00 | 2, -0.01 | 53, -0.17 |
| 62.5 | A | 0, 0.01 | 4, -0.03 | 80, -0.32 |
| 63.4 | A | 1, 0.01 | 1, 0.00 | 55, -0.19 |
| 63.4 | A | 0, 0.01 | 1, -0.01 | 82, -0.34 |
| 64.1 | A | 0, 0.01 | 1, 0.00 | 77, -0.31 |
| 64.9 | A | 0, 0.00 | 0, 0.00 | 74, -0.30 |
| 65.3 | A | 0, 0.00 | 0, 0.00 | 71, -0.29 |
| 66.4 | A | 1, 0.02 | 0, 0.00 | 93, -0.39 |
| 67.0 | A | 1, 0.02 | 1, -0.01 | 92, -0.38 |
| 67.8 | A | 1, 0.02 | 3, -0.03 | 93, -0.40 |
| 69.1 | A | 0, 0.00 | 31, -0.23 | 69, -0.30 |
| 70.0 | A | 0, 0.01 | 20, -0.10 | 79, -0.36 |
| 70.1 | A | 0, 0.00 | 60, -0.50 | 40, -0.16 |
| 71.2 | A | 0, 0.01 | 19, -0.13 | 80, -0.35 |
| 73.5 | A | 0, 0.00 | 34, -0.27 | 66, -0.31 |
| 73.8 | A | 0, 0.00 | 0, 0.01 | 94, -0.43 |
| 74.1 | A | 0, 0.00 | 31, -0.28 | 69, -0.31 |
| 74.1 | A | 0, 0.00 | 2, 0.00 | 92, -0.44 |
| 74.6 | A | 0, 0.00 | 0, 0.00 | 94, -0.44 |
| 77.2 | A | 0, 0.00 | 49, -0.41 | 51, -0.25 |
| 77.7 | A | 0, 0.00 | 59, -0.48 | 41, -0.20 |
| 79.0 | A | 0, 0.00 | 48, -0.40 | 52, -0.26 |
| 79.5 | A | 0, 0.00 | 53, -0.44 | 47, -0.23 |
| 80.5 | A | 0, 0.00 | 53, -0.45 | 47, -0.24 |
| 83.2 | A | 0, 0.00 | 0, 0.00 | 75, -0.39 |
| 97.6 | A | 0, 0.00 | 0, 0.00 | 94, -0.58 |
| 97.7 | A | 0, 0.00 | 0, 0.00 | 94, -0.58 |
| 100.0 | A | 0, 0.00 | 0, 0.00 | 96, -0.60 |
| 102.7 | A | 0, 0.00 | 0, 0.00 | 85, -0.55 |
| 102.9 | A | 0, 0.00 | 0, 0.00 | 86, -0.55 |
| 106.4 | A | 0, 0.00 | 39, -0.45 | 61, -0.41 |
| 108.7 | A | 0, 0.00 | 0, 0.00 | 84, -0.57 |
| 109.6 | A | 0, 0.00 | 1, -0.01 | 99, -0.68 |
| 112.7 | A | 0, 0.00 | 0, 0.00 | 87, -0.62 |
| 113.1 | A | 0, 0.00 | 0, 0.00 | 86, -0.61 |
| 113.7 | A | 0, 0.00 | 0, 0.00 | 88, -0.63 |
| 113.8 | A | 0, 0.00 | 0, -0.01 | 88, -0.63 |
| 114.1 | A | 0, 0.00 | 0, 0.00 | 89, -0.64 |
| 114.3 | A | 0, 0.00 | 28, -0.34 | 72, -0.52 |
| 114.5 | A | 0, 0.00 | 0, 0.00 | 90, -0.65 |
| 114.6 | A | 0, 0.00 | 0, -0.01 | 89, -0.64 |
| 115.2 | A | 0, 0.00 | 0, 0.00 | 90, -0.65 |
| 115.3 | A | 0, 0.00 | 28, -0.35 | 72, -0.52 |
| 118.4 | A | 0, 0.00 | 0, 0.00 | 100, -0.74 |
| 120.2 | A | 0, 0.00 | 27, -0.36 | 73, -0.55 |
| 123.7 | A | 0, 0.00 | 0, 0.00 | 85, -0.66 |
| 126.2 | A | 0, 0.00 | 1, -0.01 | 99, -0.78 |
| 127.2 | A | 0, 0.00 | 0, -0.01 | 97, -0.78 |
| 127.7 | A | 0, 0.00 | 0, 0.00 | 82, -0.65 |
| 128.1 | A | 0, 0.00 | 0, 0.00 | 80, -0.64 |
| 138.2 | A | 0, 0.00 | 5, -0.08 | 95, -0.82 |
| 138.7 | A | 0, 0.00 | 5, -0.07 | 95, -0.83 |
| 147.9 | A | 1, 0.05 | 0, 0.00 | 83, -0.77 |
| 148.3 | A | 1, 0.04 | 0, 0.00 | 82, -0.76 |
| 150.8 | A | 3, 0.15 | 0, 0.00 | 97, -0.91 |
| 151.5 | A | 3, 0.14 | 0, 0.00 | 96, -0.91 |
| 152.0 | A | 2, 0.13 | 0, 0.00 | 94, -0.90 |
| 152.3 | A | 3, 0.15 | 0, 0.00 | 97, -0.92 |
| 153.0 | A | 2, 0.13 | 0, 0.00 | 95, -0.91 |
| 153.6 | A | 2, 0.14 | 0, 0.00 | 95, -0.92 |
| 154.2 | A | 2, 0.13 | 0, 0.00 | 96, -0.93 |
| 154.6 | A | 2, 0.13 | 0, 0.00 | 95, -0.92 |
| 154.9 | A | 2, 0.12 | 0, 0.00 | 94, -0.91 |
| 155.5 | A | 2, 0.14 | 0, 0.00 | 97, -0.94 |
| 156.0 | A | 2, 0.10 | 0, 0.00 | 92, -0.91 |
| 156.3 | A | 1, 0.08 | 0, 0.00 | 84, -0.82 |
| 156.9 | A | 0, 0.02 | 0, 0.00 | 76, -0.75 |
| 157.3 | A | 1, 0.09 | 0, 0.00 | 87, -0.84 |
| 159.1 | A | 0, 0.02 | 0, 0.00 | 75, -0.75 |
| 159.4 | A | 0, 0.02 | 0, 0.00 | 75, -0.74 |
| 168.5 | A | 0, 0.00 | 1, -0.03 | 99, -1.04 |
| 169.9 | A | 0, 0.00 | 0, 0.00 | 100, -1.06 |
| 170.9 | A | 0, 0.00 | 1, -0.02 | 99, -1.06 |
| 172.3 | A | 0, 0.00 | 0, -0.01 | 99, -1.08 |
| 175.5 | A | 0, 0.00 | 0, 0.00 | 100, -1.10 |
| 179.7 | A | 0, 0.00 | 0, 0.00 | 100, -1.13 |
| 226.0 | A | 0, 0.00 | 70, -1.68 | 30, -0.43 |
| 227.7 | A | 0, 0.00 | 68, -1.64 | 32, -0.46 |
| 229.2 | A | 0, 0.00 | 65, -1.59 | 35, -0.50 |
| 231.6 | A | 0, 0.00 | 63, -1.55 | 37, -0.53 |
| 237.6 | A | 0, 0.00 | 70, -1.78 | 30, -0.44 |
| 240.9 | A | 0, 0.00 | 70, -1.80 | 30, -0.45 |
| 246.1 | A | 0, 0.00 | 71, -1.86 | 29, -0.45 |
| 246.7 | A | 0, 0.00 | 70, -1.86 | 30, -0.46 |
| 249.8 | A | 0, 0.00 | 71, -1.88 | 29, -0.46 |
| 250.3 | A | 0, 0.00 | 71, -1.90 | 29, -0.45 |
| 251.8 | A | 0, 0.00 | 73, -1.95 | 27, -0.43 |
| 253.7 | A | 0, 0.00 | 71, -1.92 | 29, -0.46 |
| 276.2 | A | 0, 0.01 | 0, 0.00 | 100, -1.73 |
| 277.5 | A | 0, 0.01 | 0, 0.00 | 100, -1.74 |
| 277.5 | A | 0, 0.01 | 0, 0.00 | 100, -1.74 |
| 277.6 | A | 0, 0.01 | 0, 0.00 | 100, -1.74 |
| 278.1 | A | 0, 0.01 | 0, 0.00 | 100, -1.74 |
| 278.1 | A | 0, 0.01 | 0, 0.00 | 100, -1.74 |
| 363.5 | A | 96, 13.59 | 0, 0.00 | 4, -0.10 |
| 364.1 | A | 96, 13.61 | 0, 0.00 | 4, -0.10 |
| 364.7 | A | 96, 13.64 | 0, 0.00 | 4, -0.10 |
| 364.8 | A | 96, 13.65 | 0, 0.00 | 4, -0.10 |
| 365.5 | A | 96, 13.66 | 0, 0.00 | 4, -0.10 |
| 367.4 | A | 96, 13.73 | 0, 0.00 | 4, -0.10 |
| 780.4 | A | 93, 28.34 | 0, 0.00 | 7, -0.35 |
| 783.2 | A | 93, 28.45 | 0, 0.00 | 7, -0.35 |
| 784.6 | A | 93, 28.49 | 0, 0.00 | 7, -0.35 |
| 786.3 | A | 93, 28.56 | 0, 0.00 | 7, -0.35 |
| 787.5 | A | 93, 28.60 | 0, 0.00 | 7, -0.35 |
| 794.0 | A | 93, 28.83 | 0, 0.00 | 7, -0.35 |
| 818.3 | A | 93, 29.76 | 0, 0.00 | 7, -0.36 |
| 826.8 | A | 93, 30.07 | 0, 0.00 | 7, -0.36 |
| 827.7 | A | 93, 30.09 | 0, 0.00 | 7, -0.36 |
| 829.2 | A | 93, 30.14 | 0, 0.00 | 7, -0.36 |
| 830.5 | A | 93, 30.18 | 0, 0.00 | 7, -0.36 |
| 832.4 | A | 93, 30.25 | 0, 0.00 | 7, -0.37 |

For a small change of mass, or a mode that the element dominates, and unless the mode mixes with a near one of its own symmetry, a shift is close to ω[√(1 − s(1 − m/m′)) − 1], where m and m′ are the two masses and s is the element's share of the kinetic energy. That is exact for a diatomic molecule, and for any mode to first order in the change of mass. For the mode at 832 cm⁻¹ (A) with ¹⁰B that is 832.4 × [√(1 − 0.930 × -0.0796) − 1] = 30.25 cm⁻¹, against 30.25 from the whole matrix. The shifts are harmonic, and leave out the change of volume and the disorder of a mixture of isotopes.

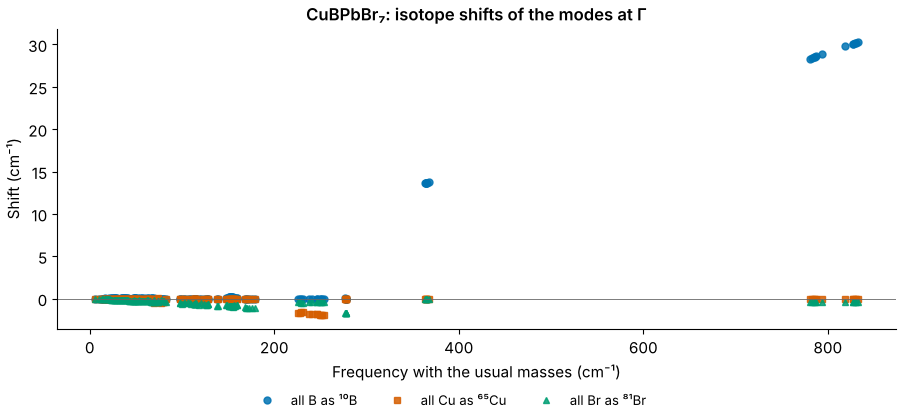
How far each real mode at Γ of polymorph S4 of CuBPbBr7 moves when all atoms of one element are given another isotope's mass.
